# Adsorption of small molecules: MgTiH2N, polymorph S1

The nominal charges in MgTiH2N are Mg +2, Ti +3, H -1 and N -3.

## Set-up

The slabs are cut from polymorph S1, as DFT relaxed it. Its indices are those of the surface energies.

The adsorption energy is E = E_both − E_slab − E_molecule, which is negative where the molecule binds. It bears on how the crystal takes to air, and on its use as a sensor or a catalyst.

The face is (001), on its best cut. It is the upper side of the (001) slab, whose other side differs and isn't searched. It is in a slab of 240 atoms whose surface cell is 10.46 by 10.46 Å at 60.0°, with one molecule in it. The sites are searched in PET-MAD, an open machine-learned potential trained on r²SCAN, with the D3 dispersion correction added. In each try the molecule is turned at random, lowered at a random place until it touches, and relaxed together with 60 of the slab's atoms. Those over 4 Å under the top are held. Water is also started split, as OH and H. A molecule counts as split if its own bonds have changed. After each try the molecule is taken away and the face relaxed again. If that lies over 0.05 eV under the clean face, the molecule has also set off a change of the face, and E_slab is the changed face's energy. A try doesn't count if it gains over 6 eV, if it only swaps an H with the slab, or if the molecule or a piece of it ends over 4.5 Å from the slab.

## The search

PET-MAD returned −1442.9923 eV for the clean slab, and the following for the molecules alone.

| Molecule | Energy (eV) | Bonds (Å) |
| --- | --- | --- |
| H₂O | −15.3019 | O–H 0.96, O–H 0.96 |
| CO₂ | −24.7570 | C–O 1.16, C–O 1.16 |
| CO | −16.0395 | O–C 1.13 |
| NH₃ | −20.7768 | N–H 1.01, N–H 1.01, N–H 1.01 |

### H₂O

The contacts are the shortest distance from each of the molecule's elements to the slab, and name the molecule's atom first. The height is its mean above the face's outermost atom.

| Started | Ended | Energy (eV) | E_slab (eV) | Adsorption energy (eV) | Its bonds (Å) | Closest contacts (Å) | Height (Å) | Face's largest move (Å) | Counts |
| --- | --- | --- | --- | --- | --- | --- | --- | --- | --- |
| split | split | −1460.3071 | −1442.9923 | −2.013 | O–H 0.96 | H–H 0.75, O–Mg 2.04 | −1.47 | 3.27 | yes |
| split | split | −1460.3070 | −1442.9923 | −2.013 | O–H 0.96 | H–H 0.75, O–Mg 2.03 | −1.51 | 3.23 | yes |
| split | split | −1458.8512 | −1442.9923 | −0.557 | O–H 0.96 | H–Mg 1.84, O–Mg 1.96 | 0.95 | 1.58 | yes |
| whole | whole | −1458.7384 | −1442.9923 | −0.444 | O–H 0.96, O–H 0.96 | O–Mg 2.24, H–H 2.68 | 2.18 | 0.56 | yes |
| whole | whole | −1458.7338 | −1442.9923 | −0.440 | O–H 0.96, O–H 0.96 | O–Mg 2.23, H–H 2.45 | 2.22 | 0.57 | yes |
| whole | whole | −1458.7305 | −1442.9923 | −0.436 | O–H 0.96, O–H 0.96 | O–Mg 2.24, H–H 2.32 | 2.17 | 0.58 | yes |
| split | whole | −1458.7269 | −1442.9923 | −0.433 | O–H 0.96, O–H 0.97 | O–Mg 2.23, H–H 2.41 | 2.11 | 0.57 | yes |
| split | split | −1458.7257 | −1442.9923 | −0.431 | O–H 0.97 | O–H 0.96, H–H 1.54 | −0.95 | 3.66 | no: it only swapped an H with the slab |
| whole | whole | −1458.4684 | −1442.9923 | −0.174 | O–H 0.96, O–H 0.96 | H–H 2.72, O–H 2.86 | 2.73 | 0.12 | yes |
| whole | whole | −1458.4681 | −1442.9923 | −0.174 | O–H 0.96, O–H 0.96 | H–H 2.32, O–H 2.77 | 2.78 | 0.09 | yes |
| whole | whole | −1458.4530 | −1442.9923 | −0.159 | O–H 0.96, O–H 0.96 | H–H 2.71, O–H 2.98 | 3.07 | 0.07 | yes |
| whole | whole | −1458.4397 | −1442.9923 | −0.145 | O–H 0.96, O–H 0.96 | H–H 2.18, O–H 2.91 | 2.81 | 0.10 | yes |
| split | split | −1458.1986 | −1442.9923 | 0.096 | O–H 0.96 | O–Mg 1.84, H–Mg 1.87 | 1.30 | 1.88 | yes |
| split | split | −1457.4240 | −1442.9923 | 0.870 | O–H 0.98 | H–H 0.86, O–H 1.49 | 0.56 | 1.36 | yes, though still falling |

### CO₂

| Started | Ended | Energy (eV) | E_slab (eV) | Adsorption energy (eV) | Its bonds (Å) | Closest contacts (Å) | Height (Å) | Face's largest move (Å) | Counts |
| --- | --- | --- | --- | --- | --- | --- | --- | --- | --- |
| whole | whole | −1468.1623 | −1442.9923 | −0.413 | C–O 1.16, C–O 1.17 | O–H 3.03, C–H 3.03 | 2.95 | 0.13 | yes |
| whole | whole | −1468.1552 | −1442.9923 | −0.406 | C–O 1.16, C–O 1.17 | O–H 3.22, C–H 3.47 | 3.18 | 0.05 | yes |
| whole | whole | −1468.1514 | −1442.9923 | −0.402 | C–O 1.16, C–O 1.16 | C–H 2.92, O–H 3.03 | 2.78 | 0.06 | yes |
| whole | whole | −1468.1494 | −1442.9923 | −0.400 | C–O 1.16, C–O 1.17 | C–H 2.99, O–H 3.00 | 2.92 | 0.10 | yes |
| whole | whole | −1468.1452 | −1442.9923 | −0.396 | C–O 1.16, C–O 1.16 | C–H 3.05, O–H 3.08 | 2.96 | 0.07 | yes |
| whole | whole | −1468.1449 | −1442.9923 | −0.396 | C–O 1.16, C–O 1.16 | C–H 2.95, O–H 3.13 | 2.78 | 0.05 | yes |
| whole | whole | −1468.1443 | −1442.9923 | −0.395 | C–O 1.16, C–O 1.16 | C–H 3.30, O–H 3.33 | 2.99 | 0.05 | yes |

### CO

| Started | Ended | Energy (eV) | E_slab (eV) | Adsorption energy (eV) | Its bonds (Å) | Closest contacts (Å) | Height (Å) | Face's largest move (Å) | Counts |
| --- | --- | --- | --- | --- | --- | --- | --- | --- | --- |
| whole | whole | −1459.1928 | −1442.9923 | −0.161 | O–C 1.13 | C–H 3.27, O–H 3.82 | 3.29 | 0.08 | yes |
| whole | whole | −1459.1926 | −1442.9923 | −0.161 | O–C 1.13 | C–H 3.20, O–H 3.75 | 3.35 | 0.07 | yes |
| whole | whole | −1459.1910 | −1442.9923 | −0.159 | O–C 1.13 | C–H 3.23, O–H 3.70 | 3.31 | 0.06 | yes |
| whole | whole | −1459.1868 | −1442.9923 | −0.155 | O–C 1.13 | C–H 3.15, O–H 3.76 | 3.27 | 0.06 | yes |
| whole | whole | −1459.1778 | −1442.9923 | −0.146 | O–C 1.13 | C–H 3.14, O–H 3.54 | 3.19 | 0.03 | yes |
| whole | whole | −1459.1619 | −1442.9923 | −0.130 | O–C 1.13 | C–H 3.24, O–H 3.43 | 3.01 | 0.04 | yes |
| whole | whole | −1459.1612 | −1442.9923 | −0.129 | O–C 1.13 | C–H 3.24, O–H 3.39 | 3.09 | 0.03 | yes |

### NH₃

| Started | Ended | Energy (eV) | E_slab (eV) | Adsorption energy (eV) | Its bonds (Å) | Closest contacts (Å) | Height (Å) | Face's largest move (Å) | Counts |
| --- | --- | --- | --- | --- | --- | --- | --- | --- | --- |
| whole | whole | −1464.4246 | −1442.9923 | −0.655 | N–H 1.02, N–H 1.02, N–H 1.02 | N–Mg 2.24, H–H 2.74 | 2.24 | 0.65 | yes |
| whole | whole | −1464.4243 | −1442.9923 | −0.655 | N–H 1.02, N–H 1.02, N–H 1.02 | N–Mg 2.23, H–Mg 2.77 | 2.22 | 0.65 | yes |
| whole | whole | −1464.4215 | −1442.9923 | −0.652 | N–H 1.02, N–H 1.02, N–H 1.02 | N–Mg 2.23, H–H 2.75 | 2.22 | 0.66 | yes |
| whole | whole | −1464.4213 | −1442.9923 | −0.652 | N–H 1.02, N–H 1.02, N–H 1.02 | N–Mg 2.23, H–H 2.72 | 2.22 | 0.65 | yes |
| whole | whole | −1464.4193 | −1442.9923 | −0.650 | N–H 1.02, N–H 1.02, N–H 1.02 | N–Mg 2.24, H–Mg 2.75 | 2.23 | 0.67 | yes |
| whole | whole | −1463.8643 | −1442.9923 | −0.095 | N–H 1.01, N–H 1.01, N–H 1.02 | H–H 2.79, N–H 2.94 | 2.95 | 0.06 | yes |
| whole | whole | −1463.7601 | −1442.9923 | 0.009 | N–H 1.01, N–H 1.01, N–H 1.01 | H–H 2.65, N–H 3.10 | 2.65 | 0.08 | yes |

For the most strongly bound try, H₂O, split, E = −1460.3071 − (−1442.9923) − (−15.3019) = −2.013 eV. The whole search took 22 minutes on a machine with 60 CPU cores.

## Result

| Molecule | PET-MAD (eV) | Closest contacts (Å) |
| --- | --- | --- |
| H₂O, split | −2.01 | H–H 0.75, O–Mg 2.04 |
| NH₃ | −0.66 | N–Mg 2.24, H–H 2.74 |
| H₂O | −0.44 | O–Mg 2.24, H–H 2.68 |
| CO₂ | −0.41 | O–H 3.03, C–H 3.03 |
| CO | −0.16 | C–H 3.27, O–H 3.82 |

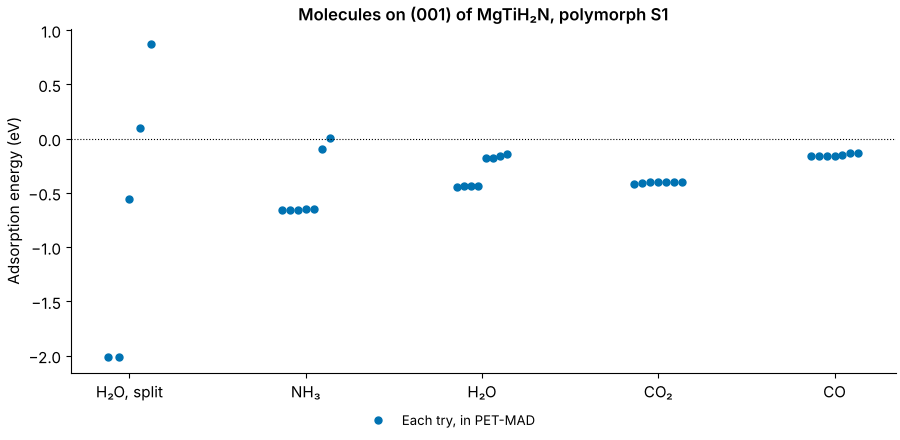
The adsorption energy at the end of each try that counts. Below zero the molecule is bound.

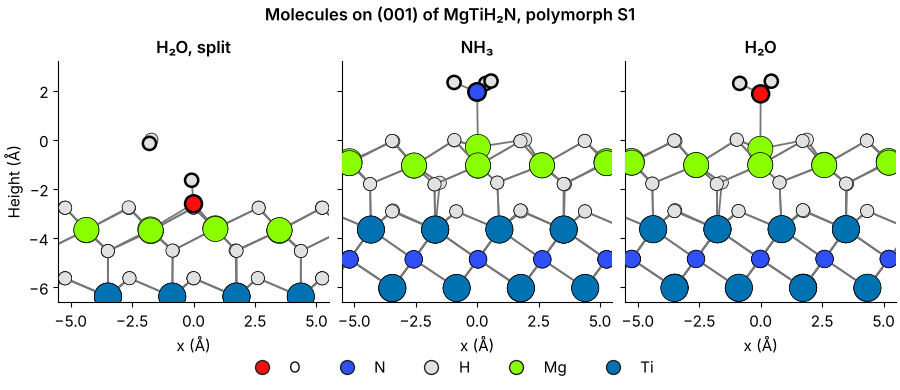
The geometries of the most strongly bound molecules in PET-MAD, seen along y, with a slice of the slab 7.2 Å deep. The molecule's atoms have heavy outlines and are drawn in front, and heights are from the face's outermost atom, which can lie outside the slice.

## Limits

These are static energies at 0 K for one molecule in each cell, with no zero-point energy or entropy. No barrier to splitting was calculated, and a search from random starts can miss the lowest site. Molecules with a spin, such as O₂, were left out, as PET-MAD has none. CO₂ was only started straight, and its lowest try stayed nearly so. Bent and bonded to the face, it might bind far more strongly. Under H₂O, split, an atom of the face moves 3.3 Å. No try has a value in DFT, so these have no error bar.

## Warnings and later runs

These are from the report's output for this calculation, and apply here too.

PET-MAD usually overbinds CO₂. On other faces, DFT bound it more weakly in 95% of 257 checks, by a median of 0.15 eV, or 28%.
